# Infrared spectrum and reflectivity: Sn2B2OF8, polymorph S4

The nominal charges in Sn2B2OF8 are Sn +2, B +3, O -2 and F -1.

The state of this polymorph that was run is S8.

## The lines

A vibration absorbs infrared light if it moves charge. Its dipole p is the sum over the atoms of the Born charge times the mass-weighted eigenvector over the root of the mass. The modes are from r²SCAN+rVV10 and the Born charges from r²SCAN, both in our DFT code. A line's strength, averaged over directions, is 974.88 |p|² in km/mol of cells, with p in e/√amu. For the strongest, at 1107 cm⁻¹ (A), that is 974.88 × 3.37721 = 3292.4 km/mol, or 1646.2 for each of the cell's 2 formula units.

| cm⁻¹ | µm | Symmetry | Strength (km/mol per formula unit) | Share of all (%) | Share along x, y, z (%) | Kinetic energy and motion |
| --- | --- | --- | --- | --- | --- | --- |
| 32.2 | 310.4 | A | 0.253 | 0.0 | 56 23 21 | Sn 79%, F 17% |
| 44.3 | 225.6 | A | 0.419 | 0.0 | 64 1 35 | Sn 69%, F 29% |
| 58.1 | 172.0 | A | 21.2 | 0.3 | 97 2 2 | Sn 64%, F 29% |
| 61.2 | 163.4 | A | 3.27 | 0.0 | 96 2 2 | Sn 72%, F 23% |
| 65.8 | 152.1 | A | 40.1 | 0.6 | 61 39 0 | Sn 47%, F 43% |
| 70.7 | 141.4 | A | 20.4 | 0.3 | 60 33 7 | Sn 57%, F 36% |
| 74.9 | 133.6 | A | 60.6 | 0.9 | 98 2 0 | F 59%, Sn 32% |
| 81.5 | 122.7 | A | 11.2 | 0.2 | 18 16 66 | F 83%; turns B₂OF₆ groups |
| 82.3 | 121.5 | A | 7.30 | 0.1 | 42 24 34 | Sn 47%, F 46% |
| 84.8 | 118.0 | A | 11.3 | 0.2 | 41 0 59 | F 62%, Sn 30% |
| 90.1 | 111.0 | A | 8.90 | 0.1 | 54 45 1 | Sn 66%, F 28% |
| 98.4 | 101.6 | A | 103 | 1.5 | 9 17 74 | F 62%, Sn 33% |
| 101.7 | 98.4 | A | 36.2 | 0.5 | 32 4 64 | F 55%, Sn 37% |
| 109.0 | 91.7 | A | 5.38 | 0.1 | 12 87 1 | F 70%, O 16%; bends B₂OF₆ groups |
| 109.4 | 91.4 | A | 19.9 | 0.3 | 61 26 12 | F 49%, Sn 37% |
| 114.2 | 87.6 | A | 44.7 | 0.6 | 1 97 1 | F 74%, Sn 20% |
| 119.5 | 83.7 | A | 3.63 | 0.1 | 19 23 58 | F 87% |
| 124.0 | 80.7 | A | 115 | 1.6 | 18 51 31 | F 77%, Sn 20% |
| 127.9 | 78.2 | A | 26.3 | 0.4 | 0 14 85 | F 78% |
| 135.7 | 73.7 | A | 3.17 | 0.0 | 0 48 52 | F 82% |
| 138.3 | 72.3 | A | 41.7 | 0.6 | 23 38 40 | F 85%; turns B₂OF₆ groups |
| 142.7 | 70.1 | A | 14.0 | 0.2 | 10 62 28 | F 61%, Sn 34% |
| 148.8 | 67.2 | A | 78.8 | 1.1 | 18 62 20 | F 77% |
| 169.9 | 58.9 | A | 20.0 | 0.3 | 55 2 43 | Sn 65%, F 33% |
| 172.2 | 58.1 | A | 119 | 1.7 | 75 16 9 | F 79%, Sn 15% |
| 177.6 | 56.3 | A | 31.7 | 0.5 | 72 25 3 | F 75%, Sn 16% |
| 187.3 | 53.4 | A | 84.5 | 1.2 | 92 7 1 | F 86% |
| 188.7 | 53.0 | A | 55.5 | 0.8 | 19 71 10 | F 72%, Sn 18%; bends B₂OF₆ groups |
| 203.2 | 49.2 | A | 20.1 | 0.3 | 97 3 0 | F 92% |
| 211.6 | 47.3 | A | 34.9 | 0.5 | 94 4 3 | F 78%, Sn 18% |
| 221.5 | 45.1 | A | 57.3 | 0.8 | 100 0 0 | F 74%, Sn 22% |
| 241.7 | 41.4 | A | 35.3 | 0.5 | 94 5 1 | F 94% |
| 249.4 | 40.1 | A | 24.7 | 0.4 | 75 24 1 | F 90% |
| 293.1 | 34.1 | A | 1.32 | 0.0 | 97 3 0 | F 96%; bends B₂OF₆ groups |
| 295.8 | 33.8 | A | 11.5 | 0.2 | 6 88 7 | F 97%; bends B₂OF₆ groups |
| 300.1 | 33.3 | A | 1.53 | 0.0 | 60 16 24 | F 96%; bends B₂OF₆ groups |
| 306.1 | 32.7 | A | 35.0 | 0.5 | 21 36 43 | F 96%; bends B₂OF₆ groups |
| 312.7 | 32.0 | A | 6.83 | 0.1 | 0 38 61 | F 96%; bends B₂OF₆ groups |
| 314.8 | 31.8 | A | 18.6 | 0.3 | 8 38 53 | F 96%; bends B₂OF₆ groups |
| 318.3 | 31.4 | A | 9.71 | 0.1 | 37 43 19 | F 97%; bends B₂OF₆ groups |
| 329.0 | 30.4 | A | 58.4 | 0.8 | 7 25 68 | F 95% |
| 346.4 | 28.9 | A | 146 | 2.1 | 16 29 54 | F 94%; stretches Sn–F |
| 353.5 | 28.3 | A | 66.6 | 0.9 | 48 25 27 | F 95%; stretches Sn–F |
| 369.4 | 27.1 | A | 210 | 3.0 | 5 34 62 | F 92%; stretches Sn–F |
| 380.4 | 26.3 | A | 2.04 | 0.0 | 0 76 24 | F 76%, O 23%; bends B₂OF₆ groups |
| 384.1 | 26.0 | A | 0.929 | 0.0 | 5 42 53 | F 75%, O 24%; bends B₂OF₆ groups |
| 411.7 | 24.3 | A | 11.8 | 0.2 | 0 29 71 | F 84%; stretches Sn–F |
| 448.2 | 22.3 | A | 1.37 | 0.0 | 16 32 53 | F 82%; bends B₂OF₆ groups |
| 453.9 | 22.0 | A | 17.8 | 0.3 | 0 39 61 | F 83%; bends B₂OF₆ groups |
| 480.2 | 20.8 | A | 14.1 | 0.2 | 15 39 46 | F 88%; bends B₂OF₆ groups |
| 483.3 | 20.7 | A | 8.03 | 0.1 | 7 18 76 | F 90%; bends B₂OF₆ groups |
| 487.7 | 20.5 | A | 2.07 | 0.0 | 38 0 61 | F 92%; bends B₂OF₆ groups |
| 490.8 | 20.4 | A | 1.30 | 0.0 | 36 60 5 | F 92%; bends B₂OF₆ groups |
| 542.7 | 18.4 | A | 1.45 | 0.0 | 62 38 0 | F 62%, O 34%; bends B₂OF₆ groups |
| 543.8 | 18.4 | A | 1.74 | 0.0 | 14 2 84 | F 62%, O 34%; bends B₂OF₆ groups |
| 575.7 | 17.4 | A | 61.7 | 0.9 | 26 50 24 | F 66%, B 18%, O 16%; bends B₂OF₆ groups |
| 580.5 | 17.2 | A | 0.667 | 0.0 | 13 86 1 | F 68%, O 17%, B 15%; bends B₂OF₆ groups |
| 624.3 | 16.0 | A | 0.118 | 0.0 | 87 9 3 | F 67%, O 27%; bends B₂OF₆ groups |
| 626.7 | 16.0 | A | 1.17 | 0.0 | 72 11 17 | F 66%, O 27%; bends B₂OF₆ groups |
| 734.0 | 13.6 | A | 2.27 | 0.0 | 37 25 39 | F 60%, O 37%; stretches B–O symmetrically |
| 737.6 | 13.6 | A | 23.6 | 0.3 | 2 85 13 | F 61%, O 36%; stretches B–O symmetrically |
| 800.4 | 12.5 | A | 489 | 7.0 | 9 7 84 | F 58%, B 29%; stretches B–F symmetrically |
| 819.0 | 12.2 | A | 25.1 | 0.4 | 67 1 32 | F 57%, B 24%, O 19%; stretches B–F symmetrically |
| 920.0 | 10.9 | A | 430 | 6.1 | 93 3 4 | B 80%, F 18%; stretches B–F out of phase |
| 930.1 | 10.8 | A | 273 | 3.9 | 94 6 1 | B 79%, F 18%; stretches B–F out of phase |
| 985.0 | 10.2 | A | 637 | 9.1 | 67 0 33 | B 80%, F 19%; stretches B–F out of phase |
| 990.5 | 10.1 | A | 30.9 | 0.4 | 49 30 21 | B 79%, F 18%; stretches B–F out of phase |
| 1033.2 | 9.7 | A | 167 | 2.4 | 20 75 5 | B 79%, F 17%; stretches B–F out of phase |
| 1037.0 | 9.6 | A | 387 | 5.5 | 4 24 72 | B 72%; stretches B–F out of phase |
| 1043.6 | 9.6 | A | 289 | 4.1 | 7 55 37 | B 74%; stretches B–F out of phase |
| 1046.3 | 9.6 | A | 220 | 3.1 | 40 15 45 | B 74%; stretches B–F |
| 1054.5 | 9.5 | A | 480 | 6.8 | 7 0 92 | B 69%, O 21%; stretches B–F |
| 1081.6 | 9.2 | A | 48.1 | 0.7 | 16 79 4 | B 58%, O 38%; stretches B–O out of phase |
| 1106.7 | 9.0 | A | 1646 | 23.4 | 0 82 18 | B 80%; stretches B–F out of phase |
| 1140.4 | 8.8 | A | 34.8 | 0.5 | 7 82 11 | B 78%; stretches B–F out of phase |

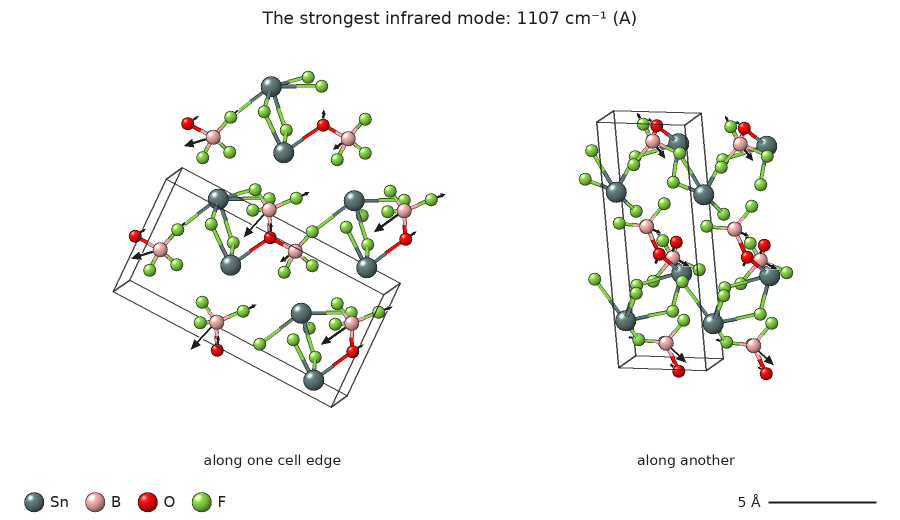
The strongest infrared mode of polymorph S4 of Sn2B2OF8, at 1107 cm⁻¹ (A). Its kinetic energy and motion: B 80%; stretches B–F out of phase. The arrows give the atoms' displacements, much enlarged and seen along two edges of the cell. Those under 15% of the largest are left out.

## The spectrum

A line's oscillator tensor is S(αβ) = 4π(e²/4πε₀) p(α) p(β)/V, with e²/4πε₀ = 14.400 eV Å and V = 328.82 Å³, times 521.47² to put it in cm⁻². With ε∞, from the permittivity's run, in the last row:

| cm⁻¹ | S xx | yy | zz | yz | xz | xy |
| --- | --- | --- | --- | --- | --- | --- |
| 32.2 | 43 | 18 | 16 | 17 | -26 | -28 |
| 44.3 | 82 | 2 | 45 | -9 | -61 | 12 |
| 58.1 | 6315 | 99 | 109 | 104 | 829 | 789 |
| 61.2 | 966 | 17 | 20 | 19 | 140 | 128 |
| 65.8 | 7500 | 4817 | 2 | 109 | 136 | 6010 |
| 70.7 | 3793 | 2061 | 417 | 927 | -1258 | -2796 |
| 74.9 | 18198 | 364 | 56 | -142 | -1007 | 2572 |
| 81.5 | 603 | 564 | 2276 | -1132 | 1171 | -583 |
| 82.3 | 944 | 541 | 756 | 640 | 845 | 715 |
| 84.8 | 1424 | 1 | 2058 | 33 | 1712 | 27 |
| 90.1 | 1488 | 1220 | 25 | -175 | 194 | -1347 |
| 98.4 | 2852 | 5216 | 23497 | -11071 | 8186 | -3857 |
| 101.7 | 3574 | 465 | 7062 | -1813 | -5024 | 1290 |
| 109.0 | 192 | 1444 | 15 | 146 | -53 | -527 |
| 109.4 | 3737 | 1610 | 760 | 1106 | -1685 | -2453 |
| 114.2 | 203 | 13375 | 153 | 1433 | 176 | 1646 |
| 119.5 | 211 | 259 | 645 | -409 | 369 | -234 |
| 124.0 | 6374 | 18130 | 10834 | -14015 | 8310 | -10750 |
| 127.9 | 28 | 1152 | 6881 | -2816 | 437 | -179 |
| 135.7 | 3 | 464 | 508 | -486 | -36 | 35 |
| 138.3 | 2915 | 4827 | 5060 | -4942 | -3841 | 3751 |
| 142.7 | 419 | 2679 | 1205 | -1797 | -711 | 1060 |
| 148.8 | 4331 | 14906 | 4953 | -8592 | 4631 | -8035 |
| 169.9 | 3375 | 131 | 2637 | -588 | -2984 | 665 |
| 172.2 | 27556 | 5953 | 3118 | -4308 | -9269 | 12807 |
| 177.6 | 7043 | 2405 | 299 | -847 | 1450 | -4115 |
| 187.3 | 23852 | 1830 | 246 | -671 | 2422 | -6607 |
| 188.7 | 3269 | 12071 | 1712 | -4546 | -2366 | 6282 |
| 203.2 | 5977 | 204 | 1 | -15 | 82 | -1104 |
| 211.6 | 10049 | 379 | 297 | -335 | 1727 | -1951 |
| 221.5 | 17542 | 20 | 23 | -22 | 642 | -594 |
| 241.7 | 10229 | 515 | 87 | -212 | 945 | -2295 |
| 249.4 | 5711 | 1803 | 55 | 316 | 562 | 3209 |
| 293.1 | 392 | 13 | 0 | -1 | -5 | 72 |
| 295.8 | 201 | 3108 | 234 | 852 | 217 | 790 |
| 300.1 | 283 | 74 | 114 | 92 | -179 | -145 |
| 306.1 | 2239 | 3895 | 4610 | 4237 | -3213 | -2953 |
| 312.7 | 5 | 803 | 1289 | 1017 | 84 | 66 |
| 314.8 | 467 | 2197 | 3043 | 2586 | -1193 | -1013 |
| 318.3 | 1106 | 1295 | 581 | 867 | -801 | -1197 |
| 329.0 | 1344 | 4417 | 12156 | 7327 | -4041 | -2436 |
| 346.4 | 7262 | 13115 | 24305 | 17854 | 13285 | 9759 |
| 353.5 | 9745 | 5081 | 5613 | 5341 | -7396 | -7037 |
| 369.4 | 2956 | 21807 | 39768 | 29448 | -10842 | -8028 |
| 380.4 | 1 | 476 | 148 | -266 | 11 | -19 |
| 384.1 | 16 | 119 | 150 | -134 | 49 | -43 |
| 411.7 | 1 | 1035 | 2595 | 1639 | 54 | 34 |
| 448.2 | 66 | 133 | 221 | 172 | -121 | -94 |
| 453.9 | 2 | 2144 | 3316 | 2667 | 76 | 61 |
| 480.2 | 643 | 1680 | 2017 | 1841 | 1139 | 1039 |
| 483.3 | 168 | 435 | 1862 | 900 | 559 | 270 |
| 487.7 | 244 | 2 | 390 | 29 | 309 | 23 |
| 490.8 | 142 | 239 | 19 | 67 | 52 | 184 |
| 542.7 | 274 | 171 | 0 | -7 | -9 | 216 |
| 543.8 | 73 | 12 | 450 | -73 | -181 | 29 |
| 575.7 | 4875 | 9498 | 4583 | 6597 | 4727 | 6805 |
| 580.5 | 26 | 176 | 2 | -20 | -8 | 68 |
| 624.3 | 32 | 3 | 1 | 2 | -6 | -10 |
| 626.7 | 259 | 40 | 62 | 50 | -127 | -101 |
| 734.0 | 256 | 171 | 269 | -215 | -263 | 209 |
| 737.6 | 121 | 6144 | 976 | -2449 | -344 | 864 |
| 800.4 | 13459 | 11192 | 125539 | 37483 | 41105 | 12273 |
| 819.0 | 5181 | 69 | 2449 | 412 | -3562 | -599 |
| 920.0 | 122956 | 3665 | 5432 | 4462 | -25843 | -21228 |
| 930.1 | 78633 | 4612 | 442 | 1428 | -5895 | -19043 |
| 985.0 | 131300 | 1 | 64269 | -294 | -91862 | 421 |
| 990.5 | 4667 | 2843 | 1966 | -2365 | -3029 | 3643 |
| 1033.2 | 10184 | 38617 | 2562 | -9946 | 5108 | -19831 |
| 1037.0 | 4806 | 28018 | 85922 | 49065 | 20320 | 11604 |
| 1043.6 | 6423 | 49224 | 33057 | 40338 | 14572 | 17781 |
| 1046.3 | 27108 | 9905 | 30648 | 17423 | 28824 | 16386 |
| 1054.5 | 11019 | 557 | 135736 | 8697 | 38674 | 2478 |
| 1081.6 | 2402 | 11727 | 633 | 2725 | -1233 | -5307 |
| 1106.7 | 441 | 414299 | 90651 | -193795 | 6321 | -13513 |
| 1140.4 | 719 | 8776 | 1193 | -3235 | 926 | -2513 |
| ε∞ | 2.730 | 2.738 | 2.901 | 0.035 | -0.032 | -0.030 |

Each line is a damped oscillator, which adds S/(ω₀² − ω² − iγω) to ε∞. A harmonic calculation gives no γ, so for drawing and tabulating the curves it is set to 3 cm⁻¹ plus 2% of ω₀, which is a setting and not a result. The peaks' heights rest on that, and their areas don't. With the complex index N = √ε, the reflectivity at normal incidence is |(N − 1)/(N + 1)|² and the absorption coefficient is 4πω Im N, with ω in cm⁻¹. Where a line is strong enough for its longitudinal frequency to lie well above it compared with the damping, the real part of the permittivity along its polarisation is negative over much of the range between the two, so light of that polarisation is strongly reflected there (a reststrahlen band), with a peak reflectivity that depends on the assumed damping. The permittivity has off-diagonal entries, which mix the polarisations, so these curves from its diagonal are approximate.

| cm⁻¹ | ε xx (real, imaginary) | ε yy (real, imaginary) | ε zz (real, imaginary) | Reflectivity along x, y, z (%) | Mean absorption (cm⁻¹) |
| --- | --- | --- | --- | --- | --- |
| 15 | 17.32, 0.16 | 10.86, 0.06 | 10.60, 0.05 | 37.5 28.5 28.1 | 2.23 |
| 30 | 19.30, 0.59 | 11.50, 0.21 | 11.11, 0.17 | 39.6 29.7 29.0 | 15.4 |
| 45 | 24.16, 1.88 | 12.85, 0.38 | 11.84, 0.46 | 43.9 31.8 30.2 | 58.4 |
| 60 | 20.28, 22.26 | 18.22, 2.92 | 13.56, 0.81 | 51.2 38.9 32.9 | 670 |
| 75 | -3.88, 59.02 | 7.03, 4.08 | 17.98, 2.37 | 70.2 24.7 38.5 | 2084 |
| 90 | -0.84, 7.06 | 13.23, 4.81 | 21.15, 6.26 | 39.2 34.2 42.5 | 1251 |
| 105 | 1.05, 6.11 | 14.62, 5.78 | -12.27, 12.00 | 30.8 36.4 70.6 | 2719 |
| 120 | 6.72, 4.63 | 10.29, 13.97 | 9.82, 8.53 | 25.4 42.3 34.9 | 2006 |
| 135 | 6.24, 3.12 | 2.46, 6.75 | -0.92, 6.46 | 21.6 30.1 38.4 | 2303 |
| 150 | 5.70, 5.61 | -7.61, 15.79 | -3.91, 5.96 | 26.4 61.2 52.4 | 4377 |
| 165 | 17.42, 6.50 | 0.95, 2.22 | 1.66, 1.79 | 39.5 13.7 9.1 | 1552 |
| 180 | -0.30, 11.96 | 0.50, 3.98 | -0.24, 1.25 | 45.7 25.1 22.5 | 3521 |
| 195 | -5.93, 5.61 | -4.56, 2.77 | 0.68, 0.60 | 62.5 67.1 3.4 | 4261 |
| 210 | 1.07, 8.33 | -0.52, 0.71 | 2.07, 0.36 | 36.7 37.6 3.6 | 2530 |
| 225 | -7.26, 6.88 | 0.89, 0.30 | 2.69, 0.17 | 64.9 0.7 5.9 | 2963 |
| 240 | -0.26, 5.76 | 2.02, 0.54 | 3.30, 0.18 | 34.2 3.8 8.4 | 1983 |
| 255 | -3.97, 1.74 | 1.77, 0.48 | 3.77, 0.15 | 72.4 2.7 10.3 | 2407 |
| 270 | -1.21, 0.45 | 2.70, 0.22 | 4.35, 0.18 | 70.2 6.0 12.4 | 1390 |
| 285 | 0.20, 0.35 | 3.63, 0.41 | 5.11, 0.31 | 12.2 9.9 15.0 | 587 |
| 300 | 1.11, 0.72 | 3.71, 1.45 | 6.41, 1.12 | 2.6 11.9 19.3 | 1151 |
| 315 | 1.24, 0.85 | 3.20, 1.98 | 5.63, 2.61 | 3.3 12.1 19.4 | 1883 |
| 330 | 1.78, 0.90 | 3.37, 2.07 | 5.19, 4.77 | 4.3 12.8 23.9 | 2532 |
| 345 | 2.83, 2.84 | 4.40, 4.39 | 6.29, 7.87 | 15.1 22.1 31.9 | 4475 |
| 360 | -0.37, 1.53 | 2.61, 2.42 | 3.80, 4.00 | 24.8 12.9 20.3 | 3920 |
| 375 | 0.22, 0.62 | -1.38, 2.93 | -3.89, 5.18 | 11.2 37.5 53.3 | 6699 |
| 390 | 0.97, 0.17 | 0.50, 0.52 | -0.44, 0.86 | 0.2 4.8 31.4 | 2051 |
| 405 | 1.38, 0.10 | 1.43, 0.30 | 1.13, 0.57 | 0.7 1.2 1.7 | 728 |
| 420 | 1.66, 0.07 | 1.70, 0.20 | 1.34, 0.39 | 1.6 1.9 1.2 | 477 |
| 435 | 1.87, 0.06 | 2.10, 0.14 | 2.01, 0.23 | 2.4 3.4 3.1 | 276 |
| 450 | 2.04, 0.06 | 2.40, 0.38 | 2.48, 0.60 | 3.1 4.9 5.6 | 632 |
| 465 | 2.21, 0.07 | 2.29, 0.20 | 2.30, 0.31 | 3.8 4.2 4.4 | 366 |
| 480 | 2.31, 0.19 | 2.44, 0.41 | 2.56, 0.70 | 4.4 5.1 6.2 | 823 |
| 495 | 2.31, 0.09 | 2.39, 0.14 | 2.33, 0.22 | 4.3 4.7 4.5 | 306 |
| 510 | 2.45, 0.05 | 2.59, 0.07 | 2.63, 0.10 | 4.9 5.5 5.6 | 147 |
| 525 | 2.58, 0.05 | 2.75, 0.07 | 2.84, 0.08 | 5.4 6.1 6.5 | 133 |
| 540 | 2.70, 0.09 | 2.91, 0.10 | 3.02, 0.12 | 5.9 6.8 7.3 | 209 |
| 555 | 2.81, 0.11 | 3.10, 0.16 | 3.15, 0.13 | 6.4 7.6 7.8 | 263 |
| 570 | 2.99, 0.40 | 3.38, 0.75 | 3.36, 0.39 | 7.4 9.3 8.8 | 1012 |
| 585 | 2.50, 0.25 | 2.33, 0.47 | 2.93, 0.25 | 5.2 4.8 7.0 | 751 |
| 600 | 2.69, 0.08 | 2.63, 0.12 | 3.15, 0.09 | 5.9 5.7 7.8 | 223 |
| 615 | 2.82, 0.06 | 2.80, 0.07 | 3.30, 0.07 | 6.4 6.4 8.4 | 147 |
| 630 | 2.89, 0.07 | 2.91, 0.05 | 3.42, 0.07 | 6.7 6.8 8.9 | 142 |
| 645 | 2.98, 0.05 | 3.00, 0.04 | 3.53, 0.07 | 7.1 7.2 9.3 | 117 |
| 660 | 3.06, 0.04 | 3.08, 0.04 | 3.65, 0.07 | 7.4 7.5 9.8 | 119 |
| 675 | 3.15, 0.05 | 3.16, 0.04 | 3.78, 0.08 | 7.8 7.8 10.3 | 130 |
| 690 | 3.23, 0.05 | 3.25, 0.05 | 3.93, 0.09 | 8.1 8.2 10.8 | 151 |
| 705 | 3.32, 0.06 | 3.35, 0.07 | 4.10, 0.12 | 8.5 8.6 11.5 | 192 |
| 720 | 3.43, 0.07 | 3.48, 0.14 | 4.32, 0.17 | 8.9 9.2 12.3 | 294 |
| 735 | 3.53, 0.10 | 3.48, 0.49 | 4.57, 0.30 | 9.3 9.4 13.2 | 706 |
| 750 | 3.65, 0.11 | 3.22, 0.22 | 4.90, 0.35 | 9.8 8.1 14.3 | 532 |
| 765 | 3.83, 0.14 | 3.41, 0.13 | 5.54, 0.61 | 10.5 8.9 16.5 | 647 |
| 780 | 4.08, 0.26 | 3.61, 0.19 | 6.72, 1.54 | 11.5 9.7 20.4 | 1341 |
| 795 | 4.29, 0.82 | 3.73, 0.62 | 7.16, 6.36 | 12.7 10.4 29.3 | 4848 |
| 810 | 3.69, 0.74 | 3.13, 0.42 | -0.38, 4.19 | 10.4 7.9 30.6 | 6187 |
| 825 | 3.72, 0.51 | 3.33, 0.16 | 0.91, 1.24 | 10.3 8.5 6.8 | 2536 |
| 840 | 4.10, 0.32 | 3.49, 0.11 | 1.92, 0.55 | 11.6 9.2 3.4 | 1066 |
| 855 | 4.54, 0.35 | 3.63, 0.10 | 2.52, 0.34 | 13.1 9.7 5.4 | 767 |
| 870 | 5.09, 0.50 | 3.77, 0.10 | 2.95, 0.26 | 15.0 10.2 7.0 | 776 |
| 885 | 5.91, 0.86 | 3.91, 0.12 | 3.30, 0.24 | 17.7 10.8 8.5 | 1019 |
| 900 | 7.29, 1.99 | 4.09, 0.17 | 3.64, 0.28 | 22.2 11.5 9.8 | 1816 |
| 915 | 7.88, 6.68 | 4.27, 0.36 | 3.95, 0.48 | 30.5 12.2 11.1 | 5035 |
| 930 | 0.85, 7.50 | 4.17, 0.48 | 4.05, 0.47 | 35.2 11.9 11.5 | 8045 |
| 945 | 0.28, 2.80 | 4.29, 0.30 | 4.53, 0.49 | 21.0 12.2 13.2 | 5183 |
| 960 | 2.35, 1.95 | 4.61, 0.29 | 5.21, 0.80 | 10.4 13.3 15.6 | 3362 |
| 975 | 3.90, 3.91 | 4.99, 0.38 | 5.98, 2.05 | 20.1 14.6 19.2 | 5712 |
| 990 | -0.72, 5.49 | 5.41, 0.61 | 4.02, 3.07 | 35.6 16.1 17.4 | 10866 |
| 1005 | -0.69, 1.90 | 6.03, 0.88 | 4.66, 1.76 | 29.8 18.1 15.3 | 7337 |
| 1020 | 0.63, 1.26 | 7.06, 1.91 | 6.42, 2.64 | 8.8 21.6 21.1 | 6366 |
| 1035 | 1.14, 1.87 | 6.34, 4.67 | 6.57, 6.79 | 10.6 24.9 29.7 | 12137 |
| 1050 | 0.16, 2.06 | 3.69, 3.71 | 1.75, 8.71 | 18.5 19.2 36.4 | 16465 |
| 1065 | 0.01, 0.91 | 5.04, 2.37 | -2.00, 4.58 | 16.9 17.6 42.0 | 13640 |
| 1080 | 0.48, 0.49 | 7.10, 3.57 | -0.27, 2.16 | 5.0 24.0 23.9 | 9406 |
| 1095 | 0.78, 0.29 | 8.87, 8.46 | 1.17, 2.52 | 1.0 34.2 14.7 | 10817 |
| 1110 | 1.03, 0.20 | -1.94, 14.17 | -0.59, 3.50 | 0.2 51.0 30.3 | 20394 |
| 1125 | 1.22, 0.14 | -4.96, 5.02 | -0.86, 1.36 | 0.4 59.5 36.1 | 17085 |
| 1140 | 1.36, 0.13 | -2.93, 2.24 | -0.12, 0.66 | 0.7 58.4 22.8 | 11952 |
| 1155 | 1.47, 0.09 | -1.70, 1.14 | 0.38, 0.39 | 1.0 57.1 6.5 | 8192 |
| 1170 | 1.58, 0.07 | -0.80, 0.66 | 0.73, 0.26 | 1.3 49.4 1.1 | 5570 |
| 1185 | 1.66, 0.06 | -0.20, 0.44 | 1.00, 0.19 | 1.6 32.6 0.2 | 3471 |
| 1200 | 1.74, 0.05 | 0.23, 0.31 | 1.20, 0.14 | 1.9 11.1 0.3 | 1842 |
| 1215 | 1.80, 0.04 | 0.55, 0.24 | 1.36, 0.12 | 2.1 2.7 0.6 | 1125 |
| 1230 | 1.85, 0.04 | 0.79, 0.18 | 1.49, 0.09 | 2.3 0.6 1.0 | 799 |
| 1245 | 1.90, 0.03 | 0.99, 0.15 | 1.60, 0.08 | 2.5 0.1 1.4 | 612 |
| 1260 | 1.95, 0.03 | 1.15, 0.12 | 1.69, 0.07 | 2.7 0.2 1.7 | 491 |
| 1275 | 1.99, 0.03 | 1.28, 0.10 | 1.77, 0.06 | 2.9 0.4 2.0 | 406 |
| 1290 | 2.02, 0.02 | 1.40, 0.09 | 1.84, 0.05 | 3.0 0.7 2.3 | 344 |
| 1305 | 2.06, 0.02 | 1.49, 0.07 | 1.90, 0.05 | 3.2 1.0 2.5 | 297 |
| 1320 | 2.09, 0.02 | 1.58, 0.06 | 1.96, 0.04 | 3.3 1.3 2.8 | 259 |
| 1335 | 2.11, 0.02 | 1.65, 0.06 | 2.01, 0.04 | 3.4 1.6 3.0 | 229 |
| 1350 | 2.14, 0.02 | 1.72, 0.05 | 2.05, 0.03 | 3.5 1.8 3.2 | 204 |
| 1365 | 2.16, 0.02 | 1.78, 0.04 | 2.09, 0.03 | 3.6 2.0 3.3 | 184 |
| 1380 | 2.18, 0.01 | 1.83, 0.04 | 2.13, 0.03 | 3.7 2.2 3.5 | 167 |
| 1395 | 2.20, 0.01 | 1.87, 0.04 | 2.16, 0.02 | 3.8 2.4 3.6 | 152 |

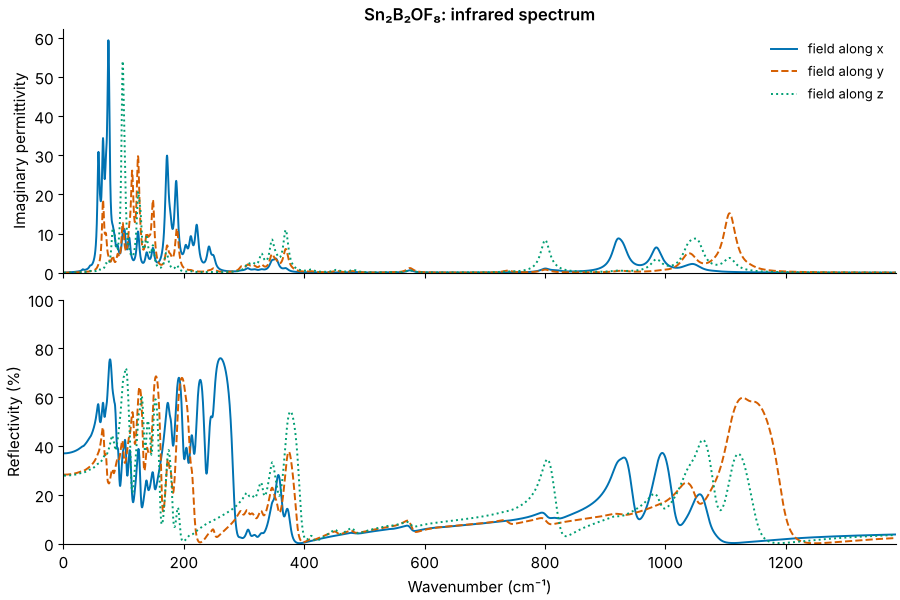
The imaginary permittivity (top) and the reflectivity at normal incidence (bottom) of polymorph S4 of Sn2B2OF8, for light polarised along each Cartesian axis. Each line has an assumed width of 3 cm⁻¹ plus 2% of its frequency.

Without damping, the widest bands of negative permittivity are 250–282 cm⁻¹ along x; 1141–1193 cm⁻¹ along y; 1107–1139 cm⁻¹ along z.

## Error bars

The whole strength is 7035 ± 418 km/mol per formula unit. Worked out again, it changes by 417.1 with the Born charges raised by the program's estimate of their error. With the field's response in HSE06 instead it is 6969 km/mol per formula unit, which the error bar leaves out.

The error bars are numerical, and rounded up. They leave out the functional's own error, which is usually the larger, and all effects of temperature.

## Limits

Widths are assumed. Overtones, combinations, free carriers and the shifts that a powder's grains cause are left out.
